# Raman spectra of a single crystal: Li5H2NO2, polymorph S26

The nominal charges in Li5H2NO2 are Li +1, H +1, N -3 and O -2.

The modes are from r²SCAN+rVV10, and the response to a field from r²SCAN, in our DFT code.

A single crystal shows a mode's Raman tensor entry by entry. With the laser polarised along i and the analyser along j, a line's area goes as the square of the entry ij, summed over a degenerate mode's partners, times (ν₀ − ν)⁴ (n + 1)/ν, as in a powder. The tensors are those calculated for the Raman spectrum, in the Cartesian axes of the relaxed cell, and are printed in its log.

The largest area is that of the mode at 3460 cm⁻¹ (A) in the geometry xx, where the squared entry is 59.8153 Å⁴/amu. With that as 100, at 532 nm and 300 K, the areas are:

| cm⁻¹ | Symmetry | xx | yy | zz | yz | xz | xy |
| --- | --- | --- | --- | --- | --- | --- | --- |
| 78.1 | A | 0.0 | 0.0 | 0.0 | 0.0 | 0.3 | 0.0 |
| 90.0 | A | 0.0 | 0.0 | 0.0 | 2.2 | 13.4 | 0.0 |
| 116.4 | A | 0.0 | 0.0 | 0.0 | 7.2 | 2.7 | 0.0 |
| 131.1 | A | 0.0 | 0.0 | 0.0 | 2.3 | 0.1 | 0.0 |
| 135.9 | A | 0.0 | 0.0 | 0.0 | 8.4 | 0.9 | 0.0 |
| 166.7 | A | 21.2 | 20.5 | 14.6 | 0.0 | 0.0 | 0.1 |
| 176.4 | A | 4.9 | 4.0 | 1.6 | 0.1 | 0.0 | 0.0 |
| 178.8 | A | 0.3 | 0.0 | 0.1 | 4.4 | 0.1 | 0.0 |
| 183.7 | A | 0.2 | 0.0 | 0.0 | 1.4 | 0.1 | 0.0 |
| 194.5 | A | 0.0 | 0.0 | 0.0 | 0.5 | 0.7 | 0.0 |
| 200.8 | A | 0.4 | 0.3 | 0.2 | 0.1 | 0.1 | 0.3 |
| 204.7 | A | 2.1 | 0.3 | 0.3 | 2.7 | 0.0 | 1.7 |
| 209.4 | A | 0.5 | 0.0 | 0.0 | 1.2 | 0.2 | 0.8 |
| 212.9 | A | 0.3 | 0.3 | 0.0 | 1.1 | 0.4 | 0.1 |
| 216.4 | A | 0.7 | 1.3 | 0.0 | 2.1 | 0.1 | 0.5 |
| 220.0 | A | 0.2 | 0.7 | 0.0 | 3.0 | 0.2 | 0.0 |
| 222.0 | A | 0.1 | 0.0 | 0.0 | 0.4 | 0.0 | 0.2 |
| 224.7 | A | 0.1 | 0.0 | 0.0 | 0.7 | 0.2 | 0.1 |
| 228.8 | A | 6.4 | 4.9 | 0.0 | 0.4 | 0.0 | 0.7 |
| 230.2 | A | 7.4 | 8.6 | 0.2 | 0.0 | 0.0 | 0.3 |
| 234.0 | A | 0.3 | 1.1 | 0.2 | 0.2 | 0.0 | 0.0 |
| 236.1 | A | 1.5 | 3.6 | 1.1 | 0.0 | 0.0 | 0.4 |
| 239.4 | A | 0.0 | 0.0 | 0.0 | 1.8 | 0.4 | 0.0 |
| 240.7 | A | 0.8 | 0.8 | 0.0 | 0.1 | 0.4 | 0.1 |
| 241.2 | A | 4.2 | 0.4 | 2.1 | 0.4 | 0.1 | 0.9 |
| 246.2 | A | 0.3 | 2.7 | 0.0 | 0.0 | 0.0 | 0.3 |
| 251.7 | A | 2.6 | 0.2 | 0.0 | 4.1 | 0.3 | 0.9 |
| 253.9 | A | 0.5 | 0.9 | 0.1 | 2.2 | 0.6 | 0.1 |
| 261.9 | A | 29.2 | 13.1 | 0.6 | 0.0 | 0.2 | 0.0 |
| 265.0 | A | 0.2 | 0.1 | 0.0 | 11.4 | 2.9 | 0.0 |
| 270.2 | A | 3.2 | 5.6 | 0.8 | 0.1 | 0.0 | 1.7 |
| 280.2 | A | 1.3 | 1.3 | 0.0 | 1.8 | 0.1 | 1.2 |
| 284.6 | A | 0.6 | 0.3 | 0.0 | 0.7 | 0.0 | 0.3 |
| 287.5 | A | 0.4 | 0.0 | 0.1 | 2.8 | 0.0 | 0.5 |
| 290.2 | A | 0.2 | 0.4 | 0.1 | 0.2 | 1.3 | 0.1 |
| 293.0 | A | 0.3 | 2.8 | 0.6 | 0.3 | 0.0 | 0.0 |
| 297.1 | A | 6.6 | 5.3 | 0.0 | 0.7 | 0.0 | 0.1 |
| 306.3 | A | 1.1 | 0.6 | 0.2 | 1.1 | 0.8 | 0.3 |
| 307.0 | A | 1.6 | 1.7 | 0.1 | 0.0 | 0.6 | 0.1 |
| 311.9 | A | 0.7 | 0.0 | 0.0 | 0.4 | 0.0 | 0.0 |
| 313.8 | A | 0.2 | 0.1 | 0.0 | 0.0 | 0.2 | 0.2 |
| 316.0 | A | 0.0 | 2.6 | 0.5 | 0.1 | 0.0 | 0.3 |
| 320.9 | A | 1.1 | 0.1 | 0.0 | 0.6 | 0.2 | 0.1 |
| 324.1 | A | 0.3 | 0.5 | 0.1 | 0.1 | 0.2 | 0.1 |
| 326.0 | A | 0.1 | 0.1 | 0.4 | 1.4 | 0.0 | 0.8 |
| 329.8 | A | 0.0 | 0.4 | 0.2 | 0.0 | 0.0 | 0.1 |
| 330.6 | A | 0.3 | 0.2 | 0.1 | 0.4 | 0.0 | 0.8 |
| 331.3 | A | 0.5 | 0.8 | 0.0 | 0.3 | 0.3 | 0.1 |
| 335.1 | A | 0.4 | 1.0 | 0.6 | 1.7 | 0.0 | 0.0 |
| 340.0 | A | 0.5 | 0.2 | 0.3 | 0.7 | 0.1 | 0.1 |
| 341.6 | A | 0.4 | 0.1 | 0.9 | 0.0 | 0.0 | 0.0 |
| 344.1 | A | 0.4 | 2.4 | 0.7 | 0.7 | 0.4 | 0.0 |
| 349.8 | A | 0.0 | 7.7 | 3.0 | 0.0 | 0.0 | 0.2 |
| 349.9 | A | 0.4 | 0.1 | 0.1 | 0.1 | 0.1 | 0.2 |
| 352.9 | A | 0.1 | 1.6 | 1.7 | 0.0 | 0.0 | 0.0 |
| 354.0 | A | 0.3 | 0.8 | 0.7 | 0.2 | 1.8 | 0.0 |
| 355.5 | A | 0.2 | 1.5 | 0.1 | 0.0 | 0.1 | 0.0 |
| 359.6 | A | 0.0 | 1.4 | 0.6 | 0.1 | 0.3 | 0.0 |
| 364.8 | A | 1.3 | 0.5 | 0.0 | 0.1 | 0.1 | 0.3 |
| 367.0 | A | 0.0 | 0.1 | 0.1 | 0.0 | 0.2 | 0.0 |
| 370.9 | A | 0.3 | 0.4 | 0.0 | 0.1 | 0.7 | 0.0 |
| 371.3 | A | 0.0 | 0.1 | 0.0 | 0.3 | 0.6 | 0.0 |
| 378.0 | A | 1.0 | 0.0 | 0.0 | 0.1 | 0.0 | 0.1 |
| 379.7 | A | 1.6 | 0.0 | 0.0 | 0.0 | 0.1 | 0.1 |
| 382.0 | A | 0.7 | 0.5 | 0.1 | 0.0 | 0.2 | 0.1 |
| 386.2 | A | 0.1 | 0.0 | 0.0 | 0.0 | 0.8 | 0.1 |
| 386.8 | A | 0.3 | 0.4 | 0.0 | 0.2 | 1.1 | 0.0 |
| 390.1 | A | 0.3 | 0.5 | 0.0 | 0.0 | 0.0 | 0.0 |
| 393.0 | A | 0.5 | 0.1 | 0.0 | 0.0 | 0.1 | 0.3 |
| 395.1 | A | 0.0 | 0.0 | 0.0 | 0.0 | 0.0 | 0.0 |
| 395.2 | A | 0.2 | 0.0 | 0.0 | 0.0 | 0.7 | 0.0 |
| 399.9 | A | 0.5 | 0.7 | 0.0 | 0.4 | 0.1 | 0.0 |
| 400.5 | A | 0.2 | 0.0 | 0.3 | 0.1 | 0.0 | 0.1 |
| 402.9 | A | 0.0 | 0.4 | 0.0 | 0.0 | 0.4 | 0.1 |
| 404.6 | A | 1.0 | 1.1 | 0.0 | 0.0 | 0.2 | 0.0 |
| 408.5 | A | 0.0 | 0.0 | 0.0 | 0.0 | 0.1 | 0.0 |
| 409.7 | A | 0.2 | 0.0 | 0.1 | 0.1 | 0.3 | 0.0 |
| 410.7 | A | 0.1 | 0.6 | 0.0 | 0.2 | 0.1 | 0.1 |
| 413.5 | A | 0.5 | 0.1 | 0.0 | 0.0 | 0.3 | 0.0 |
| 415.5 | A | 1.1 | 0.1 | 0.1 | 0.1 | 0.0 | 0.1 |
| 416.5 | A | 0.0 | 0.0 | 0.0 | 0.1 | 1.1 | 0.0 |
| 420.3 | A | 0.7 | 0.0 | 0.0 | 0.0 | 0.2 | 0.0 |
| 421.1 | A | 0.0 | 0.0 | 0.1 | 1.2 | 0.0 | 0.0 |
| 422.5 | A | 0.2 | 0.0 | 0.4 | 1.2 | 0.1 | 0.0 |
| 424.2 | A | 0.1 | 0.1 | 0.2 | 0.2 | 0.1 | 1.0 |
| 425.9 | A | 0.0 | 0.0 | 1.1 | 0.0 | 0.0 | 0.1 |
| 426.8 | A | 0.0 | 0.0 | 0.0 | 0.0 | 0.4 | 0.1 |
| 428.9 | A | 1.1 | 0.0 | 0.8 | 0.1 | 0.0 | 0.1 |
| 434.6 | A | 0.1 | 0.0 | 0.1 | 0.0 | 0.9 | 1.4 |
| 437.8 | A | 0.0 | 0.0 | 0.7 | 0.2 | 0.2 | 3.3 |
| 441.9 | A | 0.1 | 0.0 | 0.9 | 0.8 | 0.1 | 1.2 |
| 444.4 | A | 0.6 | 0.0 | 0.3 | 0.2 | 0.1 | 0.2 |
| 448.4 | A | 0.2 | 0.0 | 0.4 | 0.0 | 0.3 | 0.4 |
| 450.4 | A | 0.0 | 0.0 | 0.1 | 0.0 | 2.7 | 0.4 |
| 454.0 | A | 0.0 | 0.0 | 0.0 | 0.5 | 0.1 | 0.0 |
| 456.0 | A | 0.1 | 0.0 | 0.4 | 0.3 | 0.3 | 0.0 |
| 457.4 | A | 0.1 | 0.5 | 0.8 | 0.5 | 0.0 | 0.1 |
| 459.6 | A | 0.0 | 0.0 | 0.3 | 0.3 | 0.9 | 0.0 |
| 462.5 | A | 0.0 | 0.0 | 0.0 | 0.4 | 0.8 | 0.0 |
| 465.6 | A | 0.1 | 0.0 | 0.1 | 0.0 | 0.0 | 0.0 |
| 466.8 | A | 0.0 | 0.0 | 0.0 | 0.0 | 1.9 | 0.0 |
| 474.2 | A | 0.0 | 0.0 | 0.9 | 0.7 | 0.0 | 0.4 |
| 481.1 | A | 2.1 | 0.2 | 0.2 | 0.0 | 0.1 | 0.0 |
| 481.7 | A | 0.4 | 0.1 | 0.8 | 0.2 | 0.0 | 0.3 |
| 489.3 | A | 1.1 | 0.7 | 0.1 | 0.1 | 0.0 | 0.0 |
| 497.4 | A | 0.1 | 0.0 | 0.6 | 1.7 | 0.0 | 0.0 |
| 505.5 | A | 3.7 | 1.1 | 0.5 | 0.0 | 0.0 | 5.6 |
| 509.0 | A | 0.2 | 0.1 | 4.9 | 0.4 | 0.7 | 0.0 |
| 515.8 | A | 0.2 | 0.1 | 0.0 | 0.0 | 1.4 | 0.1 |
| 518.0 | A | 0.0 | 0.0 | 0.0 | 0.1 | 2.3 | 1.1 |
| 524.6 | A | 0.2 | 0.0 | 1.2 | 0.2 | 0.8 | 0.6 |
| 526.0 | A | 0.5 | 0.2 | 0.1 | 0.0 | 2.2 | 1.1 |
| 533.6 | A | 1.2 | 0.1 | 0.0 | 4.1 | 3.2 | 0.1 |
| 538.8 | A | 1.6 | 0.9 | 0.2 | 0.0 | 5.8 | 0.1 |
| 540.2 | A | 0.3 | 0.4 | 0.0 | 0.5 | 6.1 | 0.2 |
| 546.0 | A | 0.1 | 0.1 | 0.1 | 11.2 | 0.8 | 0.1 |
| 547.6 | A | 0.1 | 0.1 | 0.1 | 0.9 | 0.3 | 0.1 |
| 552.7 | A | 0.3 | 0.3 | 0.0 | 1.7 | 0.2 | 1.0 |
| 555.8 | A | 2.3 | 2.1 | 0.1 | 0.3 | 0.1 | 3.3 |
| 560.3 | A | 0.4 | 0.2 | 0.4 | 0.3 | 0.0 | 1.1 |
| 562.2 | A | 0.0 | 0.1 | 0.1 | 0.3 | 0.3 | 3.7 |
| 565.0 | A | 0.6 | 0.4 | 0.0 | 0.7 | 0.1 | 2.4 |
| 567.2 | A | 0.0 | 0.3 | 0.1 | 0.5 | 0.2 | 1.5 |
| 572.4 | A | 0.0 | 0.7 | 0.0 | 0.5 | 0.3 | 0.0 |
| 580.7 | A | 0.3 | 0.0 | 0.1 | 1.0 | 0.0 | 0.1 |
| 582.2 | A | 0.1 | 0.0 | 0.0 | 0.1 | 0.0 | 0.1 |
| 584.8 | A | 0.0 | 0.4 | 0.1 | 1.7 | 0.3 | 0.4 |
| 591.3 | A | 0.0 | 1.8 | 0.2 | 0.1 | 0.1 | 0.1 |
| 592.6 | A | 0.2 | 1.2 | 1.3 | 0.0 | 0.0 | 0.3 |
| 595.9 | A | 0.0 | 0.2 | 0.0 | 0.1 | 0.0 | 0.0 |
| 598.4 | A | 0.0 | 0.2 | 0.3 | 0.3 | 0.0 | 0.0 |
| 602.7 | A | 0.0 | 0.7 | 0.0 | 0.1 | 0.2 | 0.0 |
| 607.6 | A | 0.0 | 0.0 | 0.0 | 1.6 | 0.2 | 0.0 |
| 609.1 | A | 2.3 | 0.0 | 0.4 | 0.4 | 0.0 | 0.0 |
| 615.0 | A | 0.0 | 0.6 | 0.2 | 0.5 | 0.1 | 0.0 |
| 618.8 | A | 0.3 | 0.2 | 0.0 | 0.0 | 0.0 | 0.0 |
| 629.2 | A | 0.1 | 0.0 | 0.1 | 2.7 | 0.4 | 0.6 |
| 632.5 | A | 0.1 | 0.2 | 0.1 | 1.8 | 1.0 | 0.5 |
| 634.4 | A | 0.0 | 0.0 | 0.1 | 0.0 | 0.0 | 1.4 |
| 640.8 | A | 1.5 | 0.3 | 0.2 | 0.5 | 0.1 | 0.2 |
| 646.7 | A | 1.2 | 11.0 | 0.1 | 0.0 | 0.1 | 0.1 |
| 657.0 | A | 1.5 | 20.3 | 0.4 | 0.0 | 0.0 | 0.5 |
| 662.1 | A | 0.4 | 1.3 | 0.1 | 0.0 | 0.0 | 0.0 |
| 680.3 | A | 2.5 | 1.0 | 2.4 | 0.0 | 0.0 | 0.3 |
| 683.8 | A | 0.0 | 0.1 | 0.1 | 0.2 | 0.0 | 0.0 |
| 687.0 | A | 0.2 | 0.1 | 0.6 | 0.0 | 0.0 | 0.3 |
| 689.8 | A | 0.0 | 0.1 | 0.0 | 0.0 | 0.0 | 0.0 |
| 701.7 | A | 0.1 | 2.4 | 2.8 | 0.0 | 0.0 | 0.1 |
| 705.7 | A | 0.7 | 0.2 | 1.3 | 0.0 | 0.0 | 0.3 |
| 712.8 | A | 0.0 | 0.4 | 0.0 | 0.3 | 0.0 | 0.1 |
| 719.2 | A | 0.0 | 0.0 | 0.0 | 0.3 | 1.5 | 0.0 |
| 724.3 | A | 0.0 | 0.3 | 3.0 | 0.0 | 0.0 | 0.0 |
| 730.7 | A | 0.0 | 0.5 | 2.8 | 0.0 | 0.0 | 0.0 |
| 732.8 | A | 0.1 | 0.0 | 0.9 | 0.0 | 0.0 | 0.0 |
| 734.8 | A | 0.0 | 0.0 | 0.0 | 0.3 | 0.2 | 0.0 |
| 741.7 | A | 0.1 | 0.1 | 1.6 | 0.0 | 0.0 | 0.1 |
| 791.4 | A | 0.1 | 7.9 | 1.2 | 0.1 | 0.0 | 0.2 |
| 792.0 | A | 0.1 | 12.2 | 1.9 | 0.1 | 0.0 | 0.2 |
| 835.3 | A | 5.8 | 5.0 | 0.3 | 0.0 | 0.0 | 1.1 |
| 1497.3 | A | 0.0 | 0.0 | 0.0 | 2.1 | 0.0 | 0.0 |
| 1552.0 | A | 1.5 | 1.5 | 0.8 | 0.0 | 0.0 | 1.6 |
| 1569.7 | A | 0.1 | 1.1 | 0.9 | 0.0 | 0.0 | 2.4 |
| 1579.3 | A | 0.0 | 0.0 | 0.0 | 1.7 | 1.1 | 0.0 |
| 1604.9 | A | 1.2 | 1.0 | 0.4 | 0.0 | 0.0 | 4.7 |
| 1624.8 | A | 1.0 | 1.9 | 1.3 | 0.0 | 0.0 | 4.1 |
| 3391.5 | A | 19.9 | 15.9 | 19.7 | 5.0 | 1.3 | 6.9 |
| 3392.4 | A | 31.8 | 25.1 | 30.2 | 2.9 | 1.0 | 10.9 |
| 3412.9 | A | 2.6 | 3.7 | 1.7 | 11.8 | 1.3 | 0.4 |
| 3415.0 | A | 60.8 | 79.2 | 37.1 | 0.5 | 0.1 | 9.3 |
| 3447.3 | A | 0.1 | 0.0 | 0.0 | 3.8 | 24.2 | 0.0 |
| 3452.3 | A | 0.0 | 8.1 | 1.1 | 0.0 | 0.0 | 10.5 |
| 3454.4 | A | 0.1 | 2.9 | 0.2 | 0.0 | 0.1 | 6.9 |
| 3459.7 | A | 100.0 | 23.6 | 72.5 | 0.0 | 0.0 | 0.1 |
| 3494.2 | A | 0.1 | 0.0 | 0.0 | 9.5 | 1.9 | 0.0 |
| 3501.7 | A | 21.5 | 2.9 | 6.9 | 0.0 | 0.0 | 4.6 |
| 3515.1 | A | 0.0 | 0.0 | 0.0 | 11.7 | 0.8 | 0.0 |
| 3526.1 | A | 0.0 | 0.0 | 0.0 | 0.0 | 29.4 | 0.0 |

The polar modes' values are for transverse waves, and a geometry that makes a longitudinal or an oblique wave would shift them.

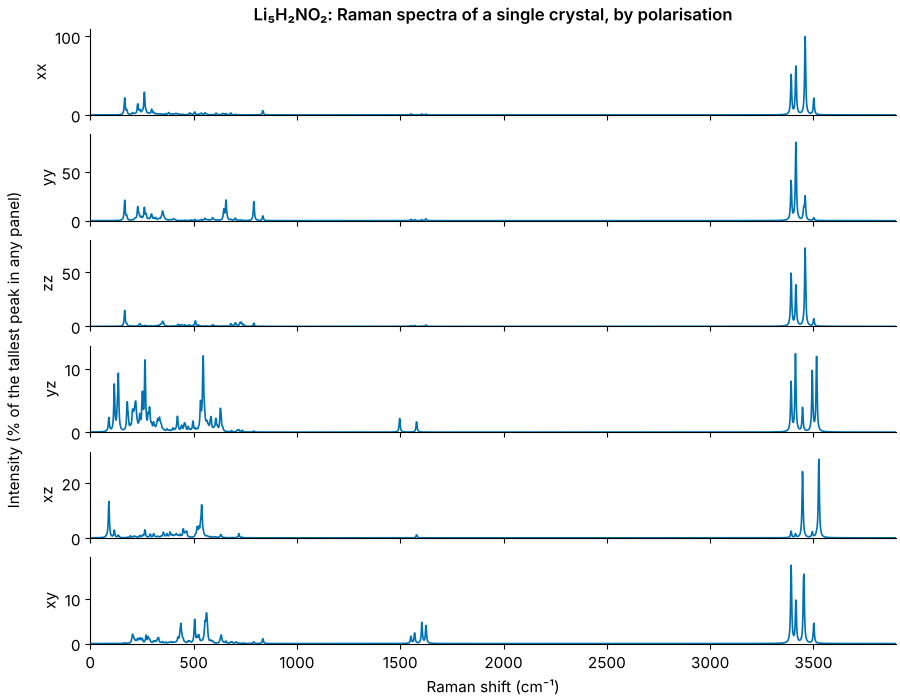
The Raman spectra of a single crystal of polymorph S26 of Li5H2NO2 at 532 nm and 300 K, with resonance left out. Each panel's two letters are the Cartesian axes along which the incoming and the scattered light are polarised, and each has its own scale. Lines are drawn 6 cm⁻¹ wide.
